# Photoelasticity: Cs6KTlZn6Au4Cl24, polymorph F1

The nominal charges in Cs6KTlZn6Au4Cl24 are Cs +1, K +1, Tl +1, Zn +2, Au +1 and Cl -1.

The state of this polymorph that was run is F1-1.

The modes are from r²SCAN+rVV10, and the response to a field from r²SCAN, in our DFT code.

A strain changes the refractive indices. The photoelastic tensor p is the slope of the inverse of ε∞ against the strain.

The relaxed cell was strained in each of the six ways, in both senses, with the atoms held at their fractional places. The stress in GPa, positive in tension, and the forces in eV/Å are from r²SCAN+rVV10 on a mesh of 3×3×2 k-points. ε∞ is from r²SCAN on a mesh of 2×2×2. Shears are engineering strains, and tensors are listed as xx, yy, zz, yz, xz and xy. Our DFT code returned:

```
strain xx +1%
stress 0.6075 0.2115 0.2486 -0.0169 -0.0627 0.0440
ε∞ 2.922724 2.849704 2.883193 -0.029165 -0.028209 0.009914
Cl1 0.00709 -0.01713 0.04640
Cl2 0.01386 0.01002 0.02075
Cl3 0.03534 0.00097 -0.02621
Cl4 0.09941 -0.02618 -0.06877
Cl5 -0.02369 0.00943 -0.05819
Cl6 0.11240 0.07834 -0.03111
Cl7 0.03741 0.01567 0.02966
Cl8 -0.08699 -0.03910 0.08141
Cl9 0.09083 -0.06260 -0.01970
Cl10 -0.13447 -0.04697 0.05935
Cl11 -0.00152 0.01799 -0.02172
Cl12 0.04503 -0.04118 -0.01705
Cl13 -0.13194 -0.02912 0.00656
Cl14 0.04070 -0.00513 -0.03143
Cl15 0.05550 -0.00216 0.04189
Cl16 -0.13539 0.01168 0.09587
Cl17 0.05050 -0.06374 0.03451
Cl18 -0.13325 -0.09466 0.02109
Cl19 -0.09287 -0.02120 -0.01946
Cl20 0.08780 0.01048 -0.08894
Cl21 -0.09786 0.00089 -0.01905
Cl22 -0.05066 0.04654 -0.02061
Cl23 0.03034 -0.01136 0.01934
Cl24 -0.02788 -0.02269 0.01765
K1 0.01122 0.00575 -0.00208
Zn1 0.04038 0.04052 -0.05659
Zn2 0.05157 0.03608 -0.02029
Zn3 -0.04228 0.00949 0.06566
Zn4 0.01240 0.06921 -0.02017
Zn5 0.03617 0.08217 -0.03517
Zn6 0.06292 0.00097 0.00502
Cs1 -0.00671 0.00907 0.01007
Cs2 -0.01381 0.00125 0.00414
Cs3 -0.00424 0.00051 0.00109
Cs4 0.00546 0.00787 0.00785
Cs5 0.01200 -0.00411 0.00149
Cs6 0.01674 -0.00762 -0.00454
Au1 0.00072 0.01403 0.00576
Au2 0.02998 0.00957 -0.00429
Au3 -0.01591 -0.00349 0.00595
Au4 0.02073 0.00764 -0.02985
Tl1 -0.00705 0.00234 0.01373

strain xx -1%
stress -0.6524 -0.2214 -0.2594 0.0151 0.0711 -0.0475
ε∞ 2.955804 2.879660 2.914621 -0.031088 -0.030847 0.011080
Cl1 -0.00242 0.01777 -0.04272
Cl2 -0.01366 -0.00871 -0.01876
Cl3 -0.03502 -0.00026 0.02435
Cl4 -0.10434 0.02695 0.07410
Cl5 0.02101 -0.00892 0.05579
Cl6 -0.12470 -0.08832 0.03332
Cl7 -0.03636 -0.01991 -0.02867
Cl8 0.08833 0.04330 -0.08869
Cl9 -0.09500 0.06775 0.02062
Cl10 0.14008 0.04919 -0.06368
Cl11 0.00235 -0.01789 0.02003
Cl12 -0.04605 0.04800 0.01316
Cl13 0.14337 0.03153 -0.00843
Cl14 -0.03861 0.00241 0.03028
Cl15 -0.05366 0.00051 -0.03803
Cl16 0.13980 -0.01253 -0.10628
Cl17 -0.04923 0.06377 -0.03470
Cl18 0.14311 0.10107 -0.02376
Cl19 0.10245 0.02741 0.02068
Cl20 -0.08764 -0.00574 0.09362
Cl21 0.11087 -0.00108 0.02152
Cl22 0.05151 -0.04788 0.02450
Cl23 -0.03016 0.01342 -0.01704
Cl24 0.02952 0.02010 -0.01720
K1 -0.01290 -0.00698 0.00279
Zn1 -0.04265 -0.04575 0.06337
Zn2 -0.06778 -0.03988 0.02367
Zn3 0.04622 -0.00877 -0.07698
Zn4 -0.02203 -0.07569 0.01840
Zn5 -0.03663 -0.09263 0.04073
Zn6 -0.07803 -0.00385 -0.00681
Cs1 0.00719 -0.00960 -0.01193
Cs2 0.01454 0.00213 -0.00646
Cs3 0.00636 -0.00034 -0.00034
Cs4 -0.00568 -0.00829 -0.00798
Cs5 -0.01363 0.00514 -0.00160
Cs6 -0.01697 0.01051 0.00370
Au1 -0.00195 -0.01541 -0.00789
Au2 -0.03041 -0.00844 0.00641
Au3 0.01638 0.00549 -0.00703
Au4 -0.02512 -0.00931 0.03673
Tl1 0.00753 -0.00025 -0.01282

strain yy +1%
stress 0.2117 0.4877 0.2191 -0.0461 0.0199 -0.0034
ε∞ 2.922861 2.848509 2.882121 -0.030144 -0.030009 0.010403
Cl1 0.00219 0.00927 -0.00102
Cl2 0.01305 0.06000 0.04992
Cl3 0.01419 0.01632 -0.02795
Cl4 0.00784 -0.00413 -0.01157
Cl5 -0.00237 -0.01542 -0.01715
Cl6 0.03478 0.03266 -0.02186
Cl7 0.06774 -0.04869 0.11285
Cl8 -0.01734 0.00037 0.01406
Cl9 0.06512 -0.06755 -0.00636
Cl10 -0.04052 -0.02085 0.00725
Cl11 -0.04503 0.12749 -0.10587
Cl12 0.04027 -0.03020 -0.04516
Cl13 -0.01934 -0.02907 0.00180
Cl14 0.03156 -0.04043 -0.02453
Cl15 0.00863 -0.02190 0.00678
Cl16 -0.01942 -0.01636 -0.00096
Cl17 0.05302 -0.05740 0.02971
Cl18 -0.07493 -0.04831 0.00143
Cl19 -0.04082 0.06013 -0.01351
Cl20 -0.01497 0.11450 0.00432
Cl21 0.00026 0.00263 -0.01342
Cl22 -0.01026 0.07763 0.01570
Cl23 0.05231 -0.07194 0.05665
Cl24 -0.04598 -0.11807 0.05806
K1 -0.00381 -0.01457 0.00452
Zn1 -0.04204 -0.00009 -0.01944
Zn2 -0.00267 -0.02647 0.02933
Zn3 0.03354 0.05416 -0.06500
Zn4 0.00070 -0.02638 -0.04128
Zn5 -0.03021 0.01143 -0.00009
Zn6 -0.04823 0.04011 -0.03524
Cs1 -0.00241 -0.00351 -0.00612
Cs2 0.00368 0.01340 0.00305
Cs3 -0.00583 -0.01170 0.01215
Cs4 -0.00006 -0.01072 0.01061
Cs5 -0.00007 0.00201 0.00300
Cs6 0.00489 0.00549 -0.00292
Au1 -0.00130 -0.00370 0.01171
Au2 0.02597 0.01392 0.00374
Au3 0.00115 -0.00653 0.02179
Au4 -0.00140 0.01131 -0.00274
Tl1 0.00806 0.04116 0.00376

strain yy -1%
stress -0.2211 -0.5184 -0.2288 0.0460 -0.0214 0.0080
ε∞ 2.955413 2.881080 2.915681 -0.030124 -0.028961 0.010576
Cl1 -0.00029 -0.01286 0.00588
Cl2 -0.01321 -0.06020 -0.04896
Cl3 -0.01281 -0.01673 0.02641
Cl4 -0.00633 0.00227 0.01093
Cl5 0.00008 0.01837 0.01517
Cl6 -0.03553 -0.03362 0.02371
Cl7 -0.07225 0.04982 -0.12134
Cl8 0.01515 -0.00078 -0.01613
Cl9 -0.06970 0.07083 0.00684
Cl10 0.03852 0.01840 -0.00531
Cl11 0.04902 -0.13385 0.11161
Cl12 -0.04332 0.03665 0.04238
Cl13 0.01819 0.02985 -0.00197
Cl14 -0.03037 0.03984 0.02306
Cl15 -0.00531 0.02164 -0.00239
Cl16 0.01662 0.01936 -0.00067
Cl17 -0.05494 0.05408 -0.02968
Cl18 0.07780 0.04606 -0.00174
Cl19 0.04358 -0.06862 0.01561
Cl20 0.02285 -0.12354 -0.00829
Cl21 -0.00130 -0.00293 0.01510
Cl22 0.00904 -0.07942 -0.01647
Cl23 -0.05764 0.08283 -0.05789
Cl24 0.05006 0.12495 -0.06316
K1 0.00336 0.01630 -0.00425
Zn1 0.04766 -0.00112 0.02278
Zn2 -0.00149 0.03715 -0.03096
Zn3 -0.03812 -0.06105 0.06779
Zn4 -0.00523 0.03811 0.04145
Zn5 0.03791 -0.01290 0.00323
Zn6 0.05161 -0.05168 0.03733
Cs1 0.00253 0.00562 0.00478
Cs2 -0.00362 -0.01195 -0.00495
Cs3 0.00808 0.01269 -0.01210
Cs4 0.00160 0.01151 -0.01034
Cs5 0.00037 -0.00206 -0.00391
Cs6 -0.00465 -0.00378 0.00190
Au1 -0.00059 0.00310 -0.01404
Au2 -0.02817 -0.01323 -0.00215
Au3 -0.00087 0.00750 -0.02349
Au4 -0.00016 -0.01322 0.00722
Tl1 -0.00810 -0.04335 -0.00298

strain zz +1%
stress 0.2474 0.2194 0.6005 -0.0374 0.0210 -0.0175
ε∞ 2.922577 2.848677 2.885129 -0.030846 -0.029366 0.010881
Cl1 0.09512 -0.01493 0.19492
Cl2 0.01536 0.06322 0.09859
Cl3 0.03712 0.04703 -0.13482
Cl4 0.04912 -0.01079 -0.04090
Cl5 -0.09163 0.00291 -0.18626
Cl6 -0.01164 0.03538 -0.11631
Cl7 0.04252 -0.05466 0.06431
Cl8 -0.05351 -0.02727 0.02988
Cl9 0.01470 -0.00699 0.01295
Cl10 -0.02121 -0.01820 0.02736
Cl11 -0.01673 0.09142 -0.05681
Cl12 0.00606 0.02949 -0.06933
Cl13 -0.02425 -0.00188 -0.01386
Cl14 0.05294 -0.05183 -0.11166
Cl15 0.06527 -0.01886 0.11759
Cl16 -0.08056 -0.00088 0.05230
Cl17 0.03757 -0.04567 0.04374
Cl18 -0.01094 -0.01437 -0.00587
Cl19 -0.01233 0.01360 0.00551
Cl20 0.06886 0.02252 -0.07146
Cl21 0.01373 0.00545 -0.09429
Cl22 -0.01944 0.04312 0.02603
Cl23 0.01860 0.02664 0.06612
Cl24 -0.00923 -0.03284 0.00676
K1 -0.01007 -0.00200 0.00389
Zn1 0.05602 -0.00249 0.04616
Zn2 -0.07513 0.06381 -0.01461
Zn3 -0.02192 -0.01050 0.00371
Zn4 -0.04909 0.01272 0.03762
Zn5 0.00524 -0.04012 0.01244
Zn6 -0.04216 -0.07827 0.03302
Cs1 0.00082 0.00396 0.00679
Cs2 -0.00412 -0.00607 -0.00662
Cs3 0.00167 0.00392 0.00097
Cs4 -0.00005 -0.01224 -0.00778
Cs5 0.00230 0.00377 0.00146
Cs6 -0.00185 -0.00725 0.01133
Au1 -0.00209 0.00834 -0.00346
Au2 -0.00437 -0.00809 -0.00352
Au3 -0.00255 -0.02007 0.02024
Au4 -0.01095 0.00863 0.00227
Tl1 -0.00723 0.00038 0.01160

strain zz -1%
stress -0.2606 -0.2285 -0.6424 0.0355 -0.0243 0.0216
ε∞ 2.955726 2.880678 2.912908 -0.029374 -0.029566 0.010061
Cl1 -0.10431 0.01579 -0.20970
Cl2 -0.01616 -0.06729 -0.10174
Cl3 -0.03946 -0.05309 0.14357
Cl4 -0.04925 0.00899 0.03952
Cl5 0.09995 -0.00275 0.19963
Cl6 0.01517 -0.04013 0.12973
Cl7 -0.04249 0.05448 -0.06395
Cl8 0.05493 0.02910 -0.02947
Cl9 -0.01524 0.00601 -0.01494
Cl10 0.01823 0.01635 -0.02649
Cl11 0.01741 -0.09517 0.05386
Cl12 -0.00457 -0.03080 0.06893
Cl13 0.02365 -0.00013 0.01629
Cl14 -0.05435 0.05438 0.11706
Cl15 -0.06693 0.02041 -0.12119
Cl16 0.08065 0.00086 -0.05461
Cl17 -0.03850 0.04417 -0.04361
Cl18 0.01189 0.01271 0.00612
Cl19 0.01346 -0.01278 -0.00790
Cl20 -0.06860 -0.01996 0.07353
Cl21 -0.01859 -0.00745 0.10641
Cl22 0.01902 -0.04425 -0.02733
Cl23 -0.01958 -0.02896 -0.06622
Cl24 0.00820 0.03067 -0.00328
K1 0.01023 0.00256 -0.00441
Zn1 -0.06179 0.00398 -0.05444
Zn2 0.08052 -0.06921 0.01830
Zn3 0.02319 0.01360 -0.00583
Zn4 0.05089 -0.01129 -0.04959
Zn5 -0.00084 0.04467 -0.01477
Zn6 0.04676 0.08607 -0.04017
Cs1 -0.00226 -0.00340 -0.00876
Cs2 0.00380 0.01044 0.00533
Cs3 -0.00074 -0.00385 -0.00068
Cs4 0.00061 0.01325 0.01047
Cs5 -0.00218 -0.00360 -0.00155
Cs6 0.00323 0.01014 -0.01459
Au1 0.00007 -0.00963 0.00316
Au2 0.00364 0.00965 0.00492
Au3 0.00213 0.02286 -0.02091
Au4 0.01107 -0.01050 0.00017
Tl1 0.00714 0.00311 -0.01088

strain yz +2%
stress -0.0357 -0.1060 -0.0836 0.3686 -0.0416 0.0495
ε∞ 2.938968 2.862807 2.896688 -0.030219 -0.028336 0.009421
Cl1 0.00954 -0.01812 -0.02146
Cl2 0.05523 0.08033 0.12459
Cl3 -0.03553 -0.05788 0.10111
Cl4 0.00815 -0.02322 -0.01838
Cl5 -0.00935 -0.01573 0.01008
Cl6 0.00885 -0.02379 0.07297
Cl7 -0.02305 0.22410 -0.10157
Cl8 0.04336 0.02464 -0.03483
Cl9 0.00600 -0.02906 -0.01135
Cl10 0.03390 0.00332 -0.03566
Cl11 0.07101 -0.22457 0.17968
Cl12 0.00783 -0.07517 0.06352
Cl13 0.00670 0.01226 -0.00479
Cl14 0.04625 -0.03596 -0.09836
Cl15 -0.03416 0.01687 -0.04279
Cl16 -0.01765 -0.01591 0.01596
Cl17 -0.08752 0.06628 -0.08465
Cl18 0.04122 0.01184 -0.01034
Cl19 0.00496 -0.03002 0.02564
Cl20 -0.00249 0.03404 0.02804
Cl21 0.00836 -0.01873 0.01526
Cl22 0.05941 0.02153 0.07339
Cl23 0.00751 0.09670 0.04739
Cl24 0.04839 0.12143 -0.05791
K1 -0.00904 0.00883 -0.00540
Zn1 -0.08985 -0.04854 -0.03321
Zn2 -0.01109 0.04030 0.11752
Zn3 -0.08740 -0.12341 -0.02268
Zn4 0.08741 -0.09161 0.03604
Zn5 -0.06827 0.00457 -0.07627
Zn6 -0.00324 -0.04622 -0.16386
Cs1 0.00409 -0.00955 0.00742
Cs2 -0.01399 0.00869 -0.02117
Cs3 0.00208 0.01578 0.00711
Cs4 -0.00803 0.01853 -0.01517
Cs5 -0.02982 0.01105 0.00354
Cs6 -0.00287 -0.00464 -0.01378
Au1 0.00244 0.01720 -0.00360
Au2 -0.03468 -0.01320 -0.00877
Au3 -0.00519 0.05904 -0.04886
Au4 0.01471 -0.00815 0.01120
Tl1 -0.00418 0.01619 -0.00563

strain yz -2%
stress 0.0284 0.0786 0.0623 -0.3658 0.0384 -0.0443
ε∞ 2.939432 2.866913 2.901300 -0.030066 -0.030645 0.011485
Cl1 -0.00782 0.01715 0.02851
Cl2 -0.05841 -0.08918 -0.13309
Cl3 0.03536 0.05413 -0.09816
Cl4 -0.00715 0.02099 0.01827
Cl5 0.00492 0.01568 -0.01695
Cl6 -0.00822 0.02222 -0.06855
Cl7 0.01361 -0.20996 0.08960
Cl8 -0.04331 -0.02419 0.03201
Cl9 -0.00778 0.03110 0.01139
Cl10 -0.03470 -0.00360 0.03629
Cl11 -0.06311 0.20088 -0.16685
Cl12 -0.00766 0.07135 -0.05831
Cl13 -0.00932 -0.01357 0.00302
Cl14 -0.04867 0.03811 0.10019
Cl15 0.03622 -0.01713 0.04665
Cl16 0.01344 0.01586 -0.01794
Cl17 0.08182 -0.06468 0.08339
Cl18 -0.03897 -0.01320 0.01462
Cl19 -0.00361 0.02763 -0.02556
Cl20 0.00857 -0.03104 -0.03053
Cl21 -0.01068 0.01929 -0.01258
Cl22 -0.05970 -0.03014 -0.07590
Cl23 -0.00955 -0.10017 -0.05442
Cl24 -0.04651 -0.11642 0.05344
K1 0.01017 -0.00716 0.00550
Zn1 0.09082 0.05117 0.03433
Zn2 0.01265 -0.03810 -0.12073
Zn3 0.08497 0.12461 0.02759
Zn4 -0.08401 0.08879 -0.03790
Zn5 0.07340 0.00561 0.07633
Zn6 0.00896 0.05333 0.16873
Cs1 -0.00301 0.00609 -0.00564
Cs2 0.01249 -0.00320 0.01809
Cs3 -0.00027 -0.01568 -0.00641
Cs4 0.00820 -0.01549 0.01365
Cs5 0.03022 -0.01091 -0.00432
Cs6 0.00363 0.00562 0.01543
Au1 -0.00416 -0.01667 0.00219
Au2 0.03219 0.01395 0.00839
Au3 0.00546 -0.05278 0.04368
Au4 -0.01475 0.00461 -0.00629
Tl1 0.00425 -0.01488 0.00880

strain xz +2%
stress -0.1481 0.0384 0.0310 -0.0408 0.4312 -0.0231
ε∞ 2.942791 2.862997 2.897852 -0.029120 -0.029166 0.011243
Cl1 0.08075 0.00685 0.17413
Cl2 0.03554 0.05354 0.04145
Cl3 -0.04099 -0.03947 0.08882
Cl4 -0.14045 0.00915 0.09747
Cl5 -0.10332 -0.01420 -0.19760
Cl6 -0.04560 0.00601 -0.05291
Cl7 0.04130 -0.02478 0.07157
Cl8 0.14876 0.04533 -0.11688
Cl9 -0.05347 0.01060 0.01836
Cl10 0.12286 0.04558 -0.04416
Cl11 -0.02001 0.05297 -0.02018
Cl12 -0.03537 0.01272 -0.00349
Cl13 0.01487 0.00017 -0.03580
Cl14 -0.06707 0.04842 0.10576
Cl15 0.07592 -0.04044 0.10997
Cl16 0.19587 -0.00784 -0.17006
Cl17 0.07595 -0.08406 0.06732
Cl18 0.04556 0.03955 -0.00664
Cl19 -0.03472 0.00130 -0.01930
Cl20 -0.17907 -0.00362 0.13660
Cl21 -0.02973 0.00723 0.04192
Cl22 -0.04048 0.06421 -0.03950
Cl23 0.03103 0.00411 0.03837
Cl24 0.03537 0.05129 -0.01309
K1 -0.00571 -0.00835 -0.01463
Zn1 -0.11780 -0.09681 0.12190
Zn2 -0.02027 -0.00754 -0.15494
Zn3 0.13716 -0.08896 -0.04785
Zn4 -0.04867 0.09395 -0.09803
Zn5 -0.06501 -0.09299 0.02008
Zn6 -0.00002 0.00668 -0.11223
Cs1 0.01834 0.00210 0.00065
Cs2 0.01367 -0.01163 0.00255
Cs3 0.00410 0.00197 0.01453
Cs4 0.02125 -0.00812 -0.00581
Cs5 0.00058 -0.03157 -0.00275
Cs6 -0.00772 0.00006 -0.01076
Au1 0.00179 0.00495 0.03151
Au2 -0.04869 -0.02046 -0.00199
Au3 0.01395 0.01091 -0.01753
Au4 -0.02426 0.00091 0.01140
Tl1 0.01380 0.00030 -0.00826

strain xz -2%
stress 0.1196 -0.0441 -0.0594 0.0392 -0.4231 0.0263
ε∞ 2.936169 2.866576 2.900288 -0.031177 -0.029920 0.009793
Cl1 -0.08431 -0.00598 -0.18840
Cl2 -0.03516 -0.05347 -0.04042
Cl3 0.04159 0.03714 -0.08580
Cl4 0.12877 -0.00903 -0.09060
Cl5 0.10797 0.01283 0.21521
Cl6 0.04756 -0.00801 0.06036
Cl7 -0.04200 0.02195 -0.07359
Cl8 -0.13724 -0.03946 0.10701
Cl9 0.05241 -0.00986 -0.01855
Cl10 -0.12063 -0.04430 0.04115
Cl11 0.01828 -0.05315 0.01916
Cl12 0.03553 -0.00889 -0.00125
Cl13 -0.01360 -0.00088 0.03571
Cl14 0.06594 -0.04593 -0.09863
Cl15 -0.07814 0.04253 -0.11561
Cl16 -0.17336 0.00508 0.15105
Cl17 -0.07934 0.08642 -0.06917
Cl18 -0.04649 -0.04376 0.00805
Cl19 0.03444 0.00071 0.01929
Cl20 0.16098 0.00910 -0.11740
Cl21 0.02642 -0.00722 -0.03527
Cl22 0.04738 -0.06675 0.04468
Cl23 -0.03160 -0.00569 -0.03817
Cl24 -0.03565 -0.05239 0.01211
K1 0.00694 0.01103 0.01452
Zn1 0.10626 0.09316 -0.11576
Zn2 0.02398 0.00002 0.15898
Zn3 -0.13059 0.09188 0.03302
Zn4 0.05180 -0.09886 0.09282
Zn5 0.06223 0.08874 -0.01445
Zn6 -0.00262 -0.00442 0.10780
Cs1 -0.01822 -0.00254 -0.00181
Cs2 -0.01052 0.01638 -0.00421
Cs3 -0.00443 -0.00255 -0.01385
Cs4 -0.01608 0.00864 0.00674
Cs5 -0.00015 0.02954 0.00266
Cs6 0.00492 0.00288 0.00951
Au1 -0.00545 -0.00640 -0.03473
Au2 0.04478 0.02122 0.00203
Au3 -0.01246 -0.00949 0.01716
Au4 0.02109 -0.00219 -0.00956
Tl1 -0.01120 0.00197 0.00818

strain xy +2%
stress 0.0777 -0.0211 -0.0415 0.0466 -0.0242 0.3542
ε∞ 2.937655 2.864928 2.900755 -0.031464 -0.028407 0.011107
Cl1 -0.03088 -0.00437 0.01106
Cl2 0.01322 0.02346 0.05460
Cl3 -0.00467 0.02297 -0.03324
Cl4 -0.04859 0.01121 0.00856
Cl5 0.01711 0.00778 -0.00725
Cl6 0.13665 0.06488 -0.00242
Cl7 0.04251 0.11798 -0.02661
Cl8 -0.06778 -0.02728 0.04901
Cl9 -0.13974 0.13063 0.01115
Cl10 -0.09792 -0.08117 0.04248
Cl11 0.01337 -0.08007 0.05511
Cl12 -0.08485 0.07971 0.00707
Cl13 -0.06212 -0.02328 0.00362
Cl14 -0.01580 0.05553 0.05285
Cl15 -0.00812 0.00467 -0.03302
Cl16 0.02974 -0.01769 -0.01612
Cl17 -0.10921 0.10727 -0.09294
Cl18 -0.17043 -0.12573 0.02946
Cl19 -0.04576 -0.06293 0.00124
Cl20 0.01296 -0.03730 -0.00362
Cl21 -0.00044 -0.00280 0.01089
Cl22 0.08950 -0.02089 0.07032
Cl23 -0.02545 0.10672 0.00599
Cl24 -0.04050 -0.10106 0.05074
K1 0.01558 -0.00341 -0.01052
Zn1 0.10153 -0.09043 -0.07644
Zn2 0.08870 -0.01129 -0.01397
Zn3 0.01853 0.08133 -0.09443
Zn4 0.13589 -0.03039 0.09125
Zn5 0.17893 -0.06198 -0.08969
Zn6 0.01226 -0.08956 0.00023
Cs1 0.01741 -0.00764 0.00019
Cs2 -0.00551 0.01625 -0.01562
Cs3 -0.00043 -0.01641 0.00141
Cs4 0.00796 0.00104 -0.00467
Cs5 -0.00538 -0.00011 -0.03052
Cs6 -0.01825 0.01026 -0.00060
Au1 0.02186 0.00508 -0.00388
Au2 0.04019 0.03650 -0.01768
Au3 -0.00595 0.00511 0.00120
Au4 -0.00032 -0.00350 0.00944
Tl1 -0.00581 0.01094 0.00535

strain xy -2%
stress -0.1052 0.0017 0.0367 -0.0471 0.0251 -0.3566
ε∞ 2.940391 2.864106 2.897201 -0.028843 -0.030671 0.009758
Cl1 0.03448 0.00549 -0.00503
Cl2 -0.01238 -0.02131 -0.05315
Cl3 0.00403 -0.02149 0.03153
Cl4 0.05107 -0.01215 -0.00932
Cl5 -0.02145 -0.00930 0.00438
Cl6 -0.15422 -0.07562 0.00607
Cl7 -0.04597 -0.12426 0.02109
Cl8 0.07090 0.02912 -0.05353
Cl9 0.12561 -0.11716 -0.00799
Cl10 0.10600 0.08124 -0.04398
Cl11 -0.01308 0.07966 -0.05584
Cl12 0.07603 -0.06639 -0.01107
Cl13 0.06365 0.02371 -0.00484
Cl14 0.01629 -0.05703 -0.05358
Cl15 0.01399 -0.00440 0.03560
Cl16 -0.03437 0.01754 0.01550
Cl17 0.10229 -0.10396 0.08722
Cl18 0.19520 0.13596 -0.03233
Cl19 0.05405 0.06669 -0.00121
Cl20 -0.00543 0.03778 0.00060
Cl21 -0.00117 0.00000 -0.00911
Cl22 -0.08711 0.01786 -0.06777
Cl23 0.02356 -0.10161 -0.00609
Cl24 0.04182 0.10385 -0.05428
K1 -0.01556 0.00579 0.01092
Zn1 -0.09131 0.08308 0.08448
Zn2 -0.09549 0.01312 0.01438
Zn3 -0.02261 -0.08441 0.09176
Zn4 -0.13966 0.02292 -0.08707
Zn5 -0.16827 0.04746 0.09378
Zn6 -0.01341 0.08383 -0.00048
Cs1 -0.01798 0.00727 -0.00100
Cs2 0.00487 -0.01080 0.01215
Cs3 0.00114 0.01916 -0.00156
Cs4 -0.00781 0.00033 0.00543
Cs5 0.00528 -0.00087 0.02993
Cs6 0.01668 -0.01080 -0.00087
Au1 -0.02475 -0.00623 0.00235
Au2 -0.04766 -0.03919 0.02111
Au3 0.00617 -0.00554 -0.00050
Au4 -0.00022 0.00026 -0.00465
Tl1 0.00677 -0.00957 -0.00301
```

For the strain xx, ε∞ xx has the slope (2.922724 − 2.955804)/0.02 = -1.6540. The slope of the inverse is −ε∞⁻¹ (slope) ε∞⁻¹. Here and for the indices, ε∞ is the unstrained one of the permittivity's run, from a mesh of 2×2×2, whose xx, yy, zz, yz, xz and xy are 2.9480, 2.8704, 2.9016, -0.0298, -0.0297, 0.0110. With the light's pairs xx, yy, zz, yz, xz and xy as rows and the strains as columns, and averaged over the symmetry, p with the atoms held is:

```
 0.190   0.187   0.191   0.001  -0.019   0.008
 0.182   0.198   0.194   0.012   0.011  -0.002
 0.186   0.200   0.165   0.014   0.007  -0.011
-0.008   0.004   0.012   0.001  -0.006   0.008
-0.012   0.010   0.002  -0.007  -0.002  -0.007
 0.005   0.000  -0.006   0.006  -0.004  -0.004
```

The strain's forces shift the atoms by the inverse of the force constants times those forces, and the Raman tensors turn the shifts into a further change of ε∞, 4π/V times their product. That adds:

```
 0.123   0.061   0.105  -0.008  -0.018   0.004
 0.070   0.103   0.070  -0.007   0.001   0.008
 0.100   0.077   0.110  -0.031   0.004   0.002
-0.003  -0.005   0.011   0.007  -0.004  -0.004
-0.018   0.006  -0.014  -0.002   0.025  -0.017
 0.012   0.004   0.001   0.003  -0.008   0.012
```

So the whole tensor is:

```
 0.313   0.248   0.296  -0.006  -0.037   0.012
 0.251   0.300   0.264   0.005   0.012   0.006
 0.286   0.277   0.276  -0.017   0.011  -0.009
-0.011  -0.001   0.023   0.008  -0.010   0.004
-0.030   0.016  -0.011  -0.008   0.023  -0.024
 0.017   0.004  -0.005   0.009  -0.012   0.008
```

The strain yy was repeated from a mesh of 3×3×2, which returned these values of ε∞ for its two senses:

```
2.928921 2.851751 2.883130 -0.029934 -0.030307 0.010737
2.961662 2.884917 2.916755 -0.029882 -0.029266 0.010951
```

Its largest entry is p₁₁ = 0.313. The tests of the frequencies move the ions' part by up to 0.0004, and the Raman tensors' error by up to 0.0109. That repeat moves its column by up to 0.0036. In quadrature, and rounded up, that is ±0.012. The cutoff and the size of the strains weren't tested.

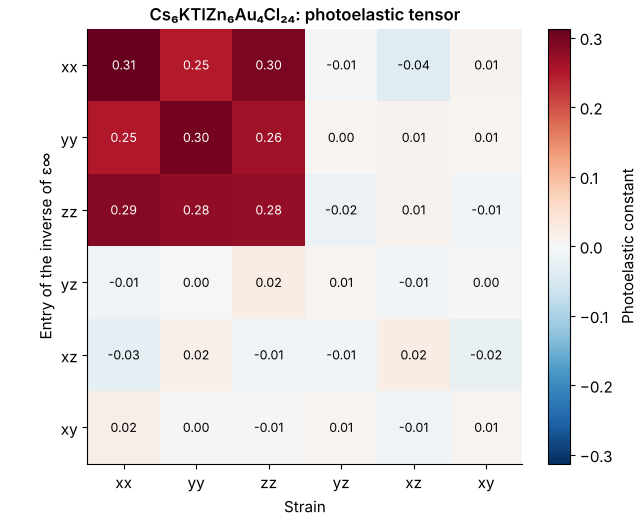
The photoelastic constants of polymorph F1 of Cs6KTlZn6Au4Cl24, with the atoms free: the change of each entry of the inverse of ε∞ for each strain.

The same stresses and forces give the elastic constants in GPa, with the atoms free:

```
22.6   8.2   9.1   1.7  -0.1   1.9
 8.2  19.3  11.1  -0.2   0.5   1.9
 9.1  11.1  19.6   1.0  -0.2  -1.1
 1.7  -0.2   1.0   5.2  -1.0   0.6
-0.1   0.5  -0.2  -1.0   6.2   1.2
 1.9   1.9  -1.1   0.6   1.2   3.9
```

Their inverse gives the strains for a pressure of 1 GPa as -2.7660, -3.0621, -1.9935, 0.9300, -0.1219, 2.1996%. Through p, ε∞ then changes by 0.19033, 0.17513 and 0.18742 along x, y and z, and over 2n that is 0.05543, 0.05168 and 0.05501 in the index for each GPa.

Sound bends light in proportion to n⁶p²/ρv³. The density ρ is 4063 kg/m³, and the speed v of a compression along each axis, taken as √(C/ρ) with that axis's own constant, is 2359, 2180 and 2199 m/s. With the light's polarisation as rows and the sound's direction as columns, the figures in 10⁻¹⁵ s³/kg are:

```
46.99  37.42  51.81
27.97  50.70  38.21
37.58  44.48  42.93
```

That leaves out the coupling to shear waves along an axis of low symmetry.

The error bars are numerical, and rounded up. They leave out the functional's own error, which is usually the larger, and all effects of temperature.

```
Our DFT code, r²SCAN+rVV10, the stress and forces of a strained cell: 42 atoms (P1 at rest), 3×3×2 k-points, 500 eV, 15 s (median of 12 runs) on one NVIDIA GB200 GPU
Our DFT code, r²SCAN, ε∞ of a strained cell: 42 atoms (P1 at rest), 2×2×2 k-points, 500 eV, 50 s (median of 12 runs) on one NVIDIA GB200 GPU
Our DFT code, r²SCAN, ε∞ of a strained cell, from a finer mesh: 42 atoms (P1 at rest), 3×3×2 k-points, 500 eV, 86 s (median of 2 runs) on one NVIDIA GB200 GPU
```
